# Polymorphs under pressure: Lu2Cr3I12F3, polymorph S1

DFT here is VASP in r²SCAN+rVV10.

The nominal charges in Lu2Cr3I12F3 are Lu +3, Cr +3, I -1 and F -1.

## The polymorphs of Lu2Cr3I12F3 under pressure

Pressure favours the denser polymorph, since its free energy rises at a rate equal to its volume. All are counted from S1, which has the lowest free energy at 300 K among those calculated in DFT, though it need not have the lowest static energy. To first order, one that lies ΔF above it and differs in volume by ΔV overtakes it at P = −ΔF/ΔV, where one GPa times one Å³ is 6.2415 meV. The static energy ΔE gives a second estimate, without vibrations or the orderings' entropy.

No new runs are needed for this. A static energy is that of the polymorph's lowest state, as it was relaxed for the ranking in r²SCAN+rVV10 without a U and with spins started parallel, with no spin–orbit coupling, and a volume is the mean over its states by their shares at 300 K. The free energies are those of the polymorphs' ranking, which adds the learned potential's harmonic vibrations and the orderings' entropy to DFT's energies. A relaxation settles a volume only roughly, so a ΔV within a chosen 0.5%, here 0.172 Å³/atom, is taken to leave the crossing unresolved.

| polymorph | volume (Å³/atom) | ΔV (Å³/atom) | ΔF at 300 K (meV/atom) | static ΔE (meV/atom) | crossing at 300 K (GPa) | static crossing (GPa) |
| --- | --- | --- | --- | --- | --- | --- |
| S1 | 34.443 | 0.000 | 0.00 | 0.00 | — | — |
| S2 | 34.564 | +0.121 | +3.10 | +2.61 | unresolved | unresolved |
| S3 | 35.125 | +0.682 | +4.83 | +4.78 | none | none |
| S8 | 34.698 | +0.255 | +5.41 | +5.44 | none | none |
| S13 | 34.493 | +0.050 | +5.59 | +6.15 | unresolved | unresolved |
| S15 | 34.124 | -0.319 | +5.59 | +6.11 | above 2.5 | above 2.5 |
| S4 | 34.760 | +0.317 | +5.91 | +5.69 | none | none |
| S6 | 34.911 | +0.468 | +5.96 | +5.89 | none | none |
| S7 | 34.571 | +0.128 | +6.19 | +6.26 | unresolved | unresolved |
| S5 | 34.733 | +0.290 | +6.32 | +5.95 | none | none |
| S699 | 31.319 | -3.124 | +24.94 | +22.93 | 1.28 | 1.18 |
| S1450 | 36.103 | +1.660 | +34.13 | +35.89 | none | none |

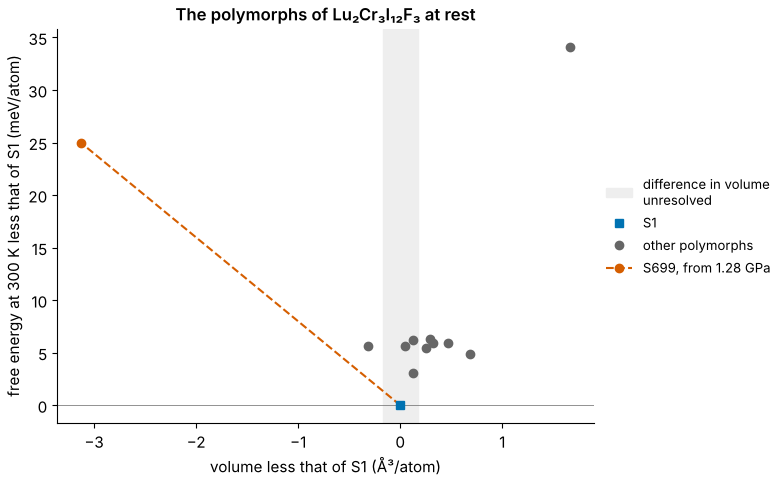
Each polymorph's free energy at 300 K against its static volume, both counted from those of S1. Pressure favours the points to the left. A dashed line leads to each polymorph that takes over, and its steepness is proportional to the pressure at which it does.

First order neglects that two polymorphs may compress differently, so it holds only at a pressure that is small beside the bulk modulus. That of S1 is 12.3 GPa, and the order is followed to a fifth of it, 2.5 GPa. At 300 K, S699 takes over from S1 at 24.94/(3.124 × 6.2415) = 1.28 GPa. Moving their difference in volume by 0.172 either way makes that 1.21 to 1.35 GPa, and each meV per atom of error in their free energies moves it by 0.05 GPa.

warning: A takeover at over about a twelfth of the bulk modulus can be far off in first order, or not happen at all. The less dense polymorph is often the softer, so the difference in volume shrinks under pressure, which no range here covers.

### How far to trust it

The thermal terms are the learned potential's and harmonic, which is poor for a polymorph with soft modes, and nothing here measures their error. The volumes are static ones at rest, so thermal expansion is left out. Only polymorphs that were calculated in DFT are compared, so a denser one that is high at rest would be missed, and so would decomposition into other compounds. The first-order comparison has no U, whose effect on that order wasn't calculated.
